# The orderings of K16CaPb11Br32O4 on framework F3

The nominal charges in K16CaPb11Br32O4 are K +1, Ca +2, Pb +2, Br -1 and O -2. This lists ways in which its elements can be arranged on one framework, each relaxed, atoms and cell together. These energies come from a learned interatomic potential, not from DFT, and are for static structures at zero pressure.

Framework F3 was taken from state S225. In its cell of 64 atoms, K, Ca and Pb share sites, which gives 365061060 arrangements. With the shared sites taken as alike it has space group P1, and 1 symmetry operations map the cell on itself. 1474 distinct ones were relaxed. A lattice cluster expansion proposed most of them, by importance sampling, but every energy is the potential's own. In 413 the atoms left the framework as they relaxed.

The mean cell, in Å and degrees: a 8.174, b 16.263, c 16.556, α 83.1, β 77.7, γ 78.6
Its other atoms, in fractional coordinates:
Br 0.971 0.883 0.916
Br 0.844 0.455 0.468
Br 0.804 0.517 0.236
Br 0.476 0.026 0.063
Br 0.494 0.370 0.210
Br 0.716 0.052 0.244
Br 0.485 0.002 0.799
Br 0.546 0.254 0.759
Br 0.493 0.746 0.770
Br 0.852 0.341 0.860
Br 0.481 0.189 0.395
Br 0.947 0.859 0.334
Br 0.981 0.107 0.729
Br 0.182 0.477 0.756
Br 0.194 0.039 0.329
Br 0.219 0.559 0.297
Br 0.062 0.303 0.216
Br 0.533 0.755 0.272
Br 0.984 0.725 0.748
Br 0.677 0.498 0.701
Br 0.630 0.706 0.507
Br 0.225 0.293 0.993
Br 0.021 0.712 0.128
Br 0.236 0.276 0.601
Br 0.457 0.786 0.015
Br 0.852 0.208 0.505
Br 0.122 0.718 0.499
Br 0.691 0.229 0.050
Br 0.987 0.547 0.991
Br 0.515 0.965 0.551
Br 0.998 0.952 0.566
Br 0.500 0.529 0.999
O 0.343 0.539 0.553
O 0.051 0.100 0.947
O 0.451 0.413 0.434
O 0.077 0.962 0.110
The shared sites:
1 0.839 0.906 0.138
2 0.241 0.361 0.392
3 0.886 0.680 0.330
4 0.183 0.192 0.852
5 0.769 0.105 0.914
6 0.363 0.627 0.649
7 0.721 0.341 0.356
8 0.274 0.903 0.190
9 0.492 0.398 0.575
10 0.228 0.965 0.969
11 0.480 0.565 0.408
12 0.039 0.118 0.104
13 0.208 0.108 0.518
14 0.828 0.559 0.835
15 0.433 0.401 0.875
16 0.791 0.804 0.601
17 0.180 0.480 0.151
18 0.815 0.037 0.404
19 0.042 0.533 0.568
20 0.214 0.914 0.723
21 0.657 0.647 0.114
22 0.415 0.175 0.197
23 0.693 0.834 0.860
24 0.877 0.311 0.677
25 0.220 0.693 0.942
26 0.662 0.102 0.646
27 0.350 0.851 0.435
28 0.813 0.381 0.069

Each line gives the elements on the shared sites in that order, the space group before relaxing if it isn't P1, the number of arrangements that symmetry makes the same as this one, the relaxed volume in Å³/atom, and the energy in meV per atom above the lowest state of K16CaPb11Br32O4 that the search found. These are the 100 lowest of the 1474, in no order.

Pb Pb K Pb K Pb Pb Pb Pb Ca Pb Pb K K K K K K Pb K K Pb K K K K K K, ×1, 32.22, +12.5
Pb Pb Pb Pb K Pb Pb Pb Pb Ca Pb Pb Pb K K K K K K K K K K K K K K K, ×1, 32.35, +15.6
Pb K K Pb Pb Pb Pb Pb Pb Ca Pb Pb K K K K K K Pb K K Pb K K K K K K, ×1, 32.34, +14.7
K Ca K Pb Pb Pb Pb Pb Pb Pb Pb Pb K K K K K Pb Pb K K K K K K K K K, ×1, 32.88, +15.5, left the framework
Pb Pb K Pb K Pb Pb Pb Pb Ca Pb Pb K K K K Pb K K K K K K Pb K K K K, ×1, 32.62, +12.1
Pb Pb K Pb K Pb Pb Pb Pb Ca Pb Pb K K K K K K K K K Pb K K K Pb K K, ×1, 32.34, +14.4
Pb Pb K Pb K Pb Pb Pb Pb Ca Pb Pb K K K K K K K K K K K Pb K K K Pb, ×1, 32.47, +12.8
Pb Pb K Pb Pb Pb Pb Pb Pb Ca Pb Pb K K K K K K K K Pb K K K K K K K, ×1, 32.74, +11.2
Pb Pb Pb Pb Pb Pb K Pb Pb Ca Pb Pb K K K K K K K K K K K Pb K K K K, ×1, 32.68, +16.2
Pb Pb Ca Pb Pb Pb Pb Pb Pb Pb Pb Pb K K K K K K K K K K K K K K K K, ×1, 32.70, +15.2
Pb Pb Pb Pb K Pb Pb Pb Pb Ca K Pb K K K K K K Pb K K Pb K K K K K K, ×1, 32.31, +15.9
Pb Pb Pb Pb K Pb Pb Pb Pb Ca Pb Pb K K K K K K K K K Pb K K K K K K, ×1, 32.17, +10.1
Pb Pb K Pb Pb Pb Pb Pb Pb Ca Pb Pb K K K K K Pb K K K K K K K K K K, ×1, 32.42, +15.6
Pb Pb Pb Pb K K Pb Pb Pb Ca Pb Pb K K K K K K Pb K K K K Pb K K K K, ×1, 32.58, +13.9
Pb Pb K Pb K Ca Pb Pb Pb Pb Pb Pb K K K K K Pb Pb K K K K K K K K K, ×1, 32.55, +16.2
Pb Ca K Pb Pb Pb Pb Pb Pb Pb Pb K K K K K K K Pb K K Pb K K K K K K, ×1, 32.86, +15.6, left the framework
Pb Pb Pb Pb K Pb Pb Ca Pb Pb Pb Pb K K K K K K K K K K K Pb K K K K, ×1, 32.52, +13.8
Pb K Pb Pb K Pb Pb Pb Pb Ca Pb Pb K K K K K K Pb K K K K Pb K K K K, ×1, 32.48, +15.5
Pb Pb K Pb Pb Pb Pb Pb Pb Ca Pb Pb K K K Pb K K K K K K K K K K K K, ×1, 32.44, +15.2
Pb Pb K Pb K Pb Pb Pb Pb Ca Pb Pb K K Pb K K Pb K K K K K K K K K K, ×1, 32.05, +14.6
Pb Pb Pb Pb K Pb Pb Pb Pb Ca Pb Pb K K K K K K K K K K K K Pb K K K, ×1, 32.37, +15.4
Pb Pb K Pb Pb Pb Pb Pb Pb Pb Pb Ca K K K K K K K K K Pb K K K K K K, ×1, 32.53, +13.2
Pb Pb Pb Pb K Pb Pb Pb Pb Ca Pb Pb K Pb K K K K K K K K K K K K K K, ×1, 32.38, +10.9
Pb Pb K Pb Pb Pb Pb Pb Pb Ca Pb Pb K K K K K K K K K K K Pb K K K K, ×1, 32.51, +12.2
Pb K K Pb K Pb Pb Pb Pb Ca Pb Pb K K K K Pb K Pb K K Pb K K K K K K, ×1, 32.15, +15.5
Pb Pb K Pb K Pb Pb Pb Pb Ca Pb Pb K Pb K K K K Pb K K K K K K K K K, ×1, 32.45, +15.3
K Pb K Pb Pb Pb Ca Pb Pb Pb Pb Pb K K K K K K Pb K K Pb K K K K K K, ×1, 32.31, +14.3, left the framework
Pb Pb Pb Pb K Pb Pb K Pb Ca Pb Pb K K K K K Pb K K K K K Pb K K K K, ×1, 32.45, +14.5
Pb Pb K Pb K Pb Pb Pb Pb Ca Pb Pb K Pb K K K K K K K K K Pb K K K K, ×1, 32.62, +13.6
Pb Pb Pb Pb K Pb K Pb Pb Ca Pb Pb K K K K K K K K K Pb K Pb K K K K, ×1, 32.42, +14.1
Pb Pb K Pb K Pb Pb Pb Pb Ca Pb Pb K K K K K K K K Pb Pb K K K K K K, ×1, 32.20, +11.6
Pb Pb K Ca Pb Pb Pb Pb Pb Pb Pb Pb K K K K K K K K K Pb K K K K K K, ×1, 32.53, +13.0
Pb Pb K Pb Pb Pb Pb Pb Pb Ca Pb K K K K K K K K K Pb Pb K K K K K K, ×1, 32.36, +15.3
Pb Pb K K Pb Pb Pb Pb Pb Ca Pb Pb K K K K Pb K K K K K K Pb K K K K, ×1, 32.75, +13.2
Pb Pb K Pb Pb Pb Pb Pb Pb Ca Pb Pb K K K K K K Pb K K K K K K K K K, ×1, 32.56, +12.9
Pb Pb K K Pb Pb Pb Pb Pb Ca Pb Pb K K K K K K K K K K K Pb K K K Pb, ×1, 32.56, +15.6
Pb Pb K Pb K Pb Ca Pb Pb Pb Pb Pb K K K K K K Pb K Pb K K K K K K K, ×1, 32.32, +16.1
Pb Pb K Pb K Pb Pb Pb Pb Ca Pb Pb K Pb K K K Pb K K K K K K K K K K, ×1, 32.17, +14.1, left the framework
Pb Pb Pb Pb K Pb Pb Pb Pb Ca Pb Pb K K Pb K K K K K K K K K K K K K, ×1, 32.10, +12.0
Pb Pb K Pb K Pb Pb Ca Pb Pb Pb Pb K K K K K Pb K K K K K Pb K K K K, ×1, 32.61, +15.6
Pb Pb Pb Pb K Pb Pb Pb Pb Ca Pb Pb K K K K Pb K K K K K K K K K K K, ×1, 32.38, +13.9
Pb Pb K Pb K Pb K Pb Pb Ca Pb Pb K K K K K K Pb K Pb Pb K K K K K K, ×1, 32.33, +15.4
K Pb K Pb K Pb Ca Pb Pb Pb Pb Pb K Pb K K K Pb K K K Pb K K K K K K, ×1, 32.13, +16.2
Pb Pb K Pb K Pb Pb Pb Pb Ca Pb Pb Pb K K K K K K K K K K Pb K K K K, ×1, 32.45, +16.2
Pb K K Pb K Pb Pb Pb Pb Ca Pb Pb K Pb K K K K Pb K K Pb K K K K K K, ×1, 32.12, +15.7
Pb Pb K Pb K Pb Pb Ca Pb Pb Pb Pb K K K K K K K K K Pb K K Pb K K K, ×1, 32.14, +12.3
Pb Pb K Pb K Pb Pb Pb Pb Ca Pb Pb K K K K K K Pb K K K K K K K K Pb, ×1, 32.41, +14.6
Pb Pb K Pb K Pb Pb Pb Pb Ca Pb Pb K K K K Pb K Pb K K K K K K K K K, ×1, 32.40, +15.8
Pb Pb K Pb K Pb Pb Pb Pb Ca Pb Pb K K K K K K K K K Pb K Pb K K K K, ×1, 32.30, +10.4
Pb K K Pb Pb Pb Pb Pb Pb Ca Pb Pb K K K K Pb K Pb K K K K K K K K K, ×1, 32.41, +15.1, left the framework
Pb Pb Pb Pb K Pb Pb Pb Pb Ca Pb Pb K K K K K K Pb K K K K K K K K K, ×1, 32.44, +13.3
K Pb K Ca Pb Pb Pb Pb Pb Pb Pb Pb K K K K K Pb Pb K K K K K K K K K, ×1, 32.74, +15.8, left the framework
Pb Pb Pb Pb K Pb Pb Pb Pb Ca Pb Pb K K K K K K K K K K K K K Pb K K, ×1, 32.49, +14.8
Pb Pb K Pb K Pb Pb Pb Pb Ca Pb Pb K K K Pb K K K K K K K Pb K K K K, ×1, 32.43, +15.2
Pb Pb Pb Pb K Pb Pb K Pb Ca Pb Pb K K K K K K K K K Pb K Pb K K K K, ×1, 32.27, +12.4
Ca Pb K Pb Pb Pb Pb Pb Pb Pb Pb Pb K K K K K K K K K K K Pb K K K K, ×1, 32.84, +13.0
Pb Pb K Pb Pb Pb Ca Pb Pb Pb Pb Pb K K K K K K K K Pb K K K K K K K, ×1, 32.77, +13.1
Ca Pb K Pb Pb K Pb Pb Pb Pb Pb Pb K K K K K K Pb K K Pb K K K K K K, ×1, 32.65, +14.7
Pb Pb K Pb Pb Pb Pb K Pb Ca Pb Pb K K K K K K K K Pb K K Pb K K K K, ×1, 32.72, +15.0
Pb Pb K Pb Pb Pb Ca Pb Pb Pb Pb K K K K K K K Pb K K Pb K K K K K K, ×1, 32.55, +16.1, left the framework
Pb Pb K Pb K Pb Pb Pb Pb Ca Pb Pb K K Pb K Pb K K K K K K K K K K K, ×1, 32.15, +12.9, left the framework
Pb K K Pb K Pb Pb Pb Pb Ca Pb Pb K K K K K K Pb K Pb Pb K K K K K K, ×1, 32.14, +15.3
Pb Pb K Pb Pb Pb Ca K Pb Pb Pb Pb K K K K K K K K K Pb K K K Pb K K, ×1, 32.70, +16.0, left the framework
Pb Pb K Pb K Pb Pb Ca Pb Pb Pb Pb K K K K K K Pb K K K K K K K K Pb, ×1, 32.58, +15.9
Pb Pb K Pb Pb Pb Pb Pb Pb Ca Pb Pb K K K K K K K K K K K K K K K Pb, ×1, 32.29, +15.4
Pb Pb K Pb Pb Pb Pb Pb Pb Ca Pb Pb K K K K Pb K K K K K K K K K K K, ×1, 32.65, +11.8
K Pb Pb Pb K Pb Pb Pb Pb Ca Pb Pb K K K K K Pb K K K K K Pb K K K K, ×1, 32.32, +15.7
Pb Pb K Pb Pb Pb Ca Pb Pb Pb Pb Pb K K K K K K K K K K K Pb K K K K, ×1, 32.55, +11.8
Pb Pb K Pb K Pb Pb Pb Pb Ca Pb Pb K K K K K K K K Pb K K Pb K K K K, ×1, 32.60, +11.3
Pb Pb K Pb K Pb Pb Pb Pb Ca Pb Pb K Pb K K K K K K K Pb K K K K K K, ×1, 32.24, +10.6
Pb Pb K Pb K Pb Pb Pb Pb Pb Pb Ca K K K K K Pb K K K Pb K K K K K K, ×1, 32.24, +16.1, left the framework
Pb Pb Pb Pb Pb Pb Pb Pb Pb Pb Pb Ca K K K K K K K K K K K K K K K K, ×1, 32.63, +12.7
Pb Pb K Pb K Pb Pb Pb Pb Ca Pb Pb K K K K K Pb K K K K K Pb K K K K, ×1, 32.23, +14.4
Ca Pb K Pb Pb Pb Pb Pb Pb Pb Pb Pb K K K K K Pb K K K K K K K K K K, ×1, 32.56, +15.6
Pb Pb Pb K Pb Pb Pb Pb Pb Ca Pb Pb K K K K K K K K K K K Pb K K K K, ×1, 32.60, +13.6
Pb Pb Pb Ca Pb Pb Pb K Pb Pb Pb Pb K K K K K K K K K Pb K K K K K K, ×1, 32.47, +15.4
Pb Pb Pb Pb Pb Pb Pb K Pb Ca Pb Pb K K K K K K K K K K K Pb K K K K, ×1, 32.56, +13.7
Pb Pb K Pb K Pb K Pb Pb Ca Pb Pb K K K K Pb K Pb K K Pb K K K K K K, ×1, 32.39, +15.6, left the framework
Pb Pb Pb Pb K Pb Pb Pb Pb Ca Pb Pb K K K K K K K K Pb K K K K K K K, ×1, 32.37, +14.2
K Pb Pb Pb Pb Pb Pb Pb Pb Ca Pb Pb K K K K K K K K K Pb K K K K K K, ×1, 32.23, +12.3
Pb Pb K Pb K Pb Pb Pb Pb Ca Pb Pb K K K K K Pb Pb K K K K K K K K K, ×1, 32.28, +14.4
Pb Pb K Pb Pb Pb Ca Pb Pb Pb Pb Pb K K K K K K Pb K K K K K K K K K, ×1, 32.58, +12.9
Pb Pb K Pb K Pb Pb Pb Pb Ca Pb Pb K K K K K K Pb K Pb K K K K K K K, ×1, 32.45, +14.1
Pb Pb K Ca Pb Pb Pb Pb Pb Pb Pb Pb K K K K K K Pb K K K K K K K K K, ×1, 32.71, +14.6
Ca Pb K Pb K Pb Pb Pb Pb Pb Pb Pb K K K K K K Pb K K K K K K K K Pb, ×1, 32.66, +14.9
K Pb K Pb Pb Pb Pb Pb Pb Ca Pb Pb K K K K K K Pb K K Pb K K K K K K, ×1, 32.40, +16.2
Pb Pb K Pb Pb Pb Pb Pb Pb Ca Pb Pb K K K K K K K K K Pb K K K K K K, ×1, 32.37, +11.1
Pb Pb Pb Pb K Pb Pb Pb Pb Ca Pb Pb K K K K K Pb K K K K K K K K K K, ×1, 32.31, +15.4
Pb Pb K Pb Pb K Pb Pb Pb Ca Pb Pb K K K K K K Pb K Pb K K K K K K K, ×1, 32.81, +15.8
Pb Pb K Pb Pb Pb Pb Pb Pb Ca Pb Pb K Pb K K K K K K K K K K K K K K, ×1, 32.42, +13.6
Pb Pb K K Pb Pb Pb Pb Pb Ca Pb Pb K Pb K K K K K K K Pb K K K K K K, ×1, 32.31, +13.3
Pb Pb Pb Pb K Pb Pb Pb Pb Ca Pb Pb K K K Pb K K K K K K K K K K K K, ×1, 32.37, +14.0
K Pb K Pb Pb Pb Ca Pb Pb Pb Pb Pb K K K Pb K Pb K K K K K K K K K K, ×1, 32.41, +15.3, left the framework
Pb Pb K Pb K Pb Pb Pb Pb Ca Pb Pb K K K K K K Pb K K K K Pb K K K K, ×1, 32.54, +13.4
Pb Pb K Pb Pb Pb Pb K Pb Ca Pb Pb K K K K K Pb Pb K K K K K K K K K, ×1, 32.57, +14.7
Pb Pb K Pb Pb Pb K Pb Pb Ca Pb Pb K K K K Pb K K K K K K Pb K K K K, ×1, 32.78, +16.2
Pb Pb K Pb K Pb Ca Pb Pb Pb Pb Pb Pb K K K K K K K K K K Pb K K K K, ×1, 32.43, +16.2
Pb Pb Pb Pb K Pb Pb K Pb Ca Pb Pb K K K K K K K K K K K Pb K K K Pb, ×1, 32.52, +15.9
Pb Pb K Pb Pb Pb K Pb Pb Ca Pb Pb K K K K K K Pb K K Pb K K K K K K, ×1, 32.64, +15.5
Pb Pb Pb Pb K Pb Pb Pb Pb Ca Pb Pb K K K K K K K K K K K Pb K K K K, ×1, 32.47, +10.0

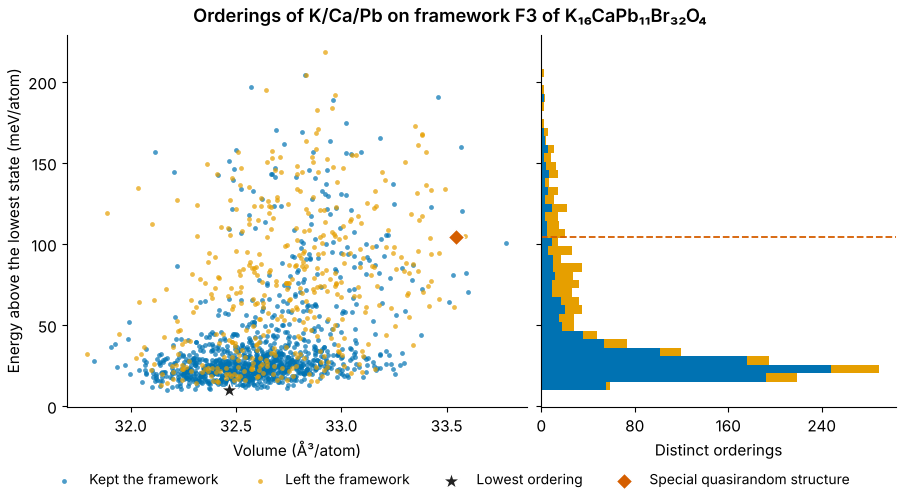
A sample of 1,474 orderings of K/Ca/Pb in the 64-atom cell of framework F3, weighted towards low energies, lies from +10.0 to +218.6 meV/atom once relaxed. The special quasirandom structure lies at +104.1. In 413 the atoms left the framework.
